# Adsorption of small molecules: Yb2Os3S8O24, polymorph S10

The nominal charges in Yb2Os3S8O24 are Yb +2, Os +4, S +4 and O -2.

## Set-up

The slabs are cut from polymorph S10, as DFT relaxed it. Its indices are those of the surface energies.

The adsorption energy is E = E_both − E_slab − E_molecule, which is negative where the molecule binds. It bears on how the crystal takes to air, and on its use as a sensor or a catalyst.

The face is (001), on its best cut. It is the upper side of the (001) slab, whose other side differs and isn't searched. It is in a slab of 74 atoms whose surface cell is 7.95 by 8.30 Å at 103.8°, with one molecule in it. The sites are searched in PET-MAD, an open machine-learned potential trained on r²SCAN, with the D3 dispersion correction added. D3 alone treats Os as Au. In each try the molecule is turned at random, lowered at a random place until it touches, and relaxed together with 8 of the slab's atoms. Those over 4 Å under the top are held. So are the magnetic atoms and their nearest neighbours, out to 1.15 times each one's shortest distance, where PET-OMat had relaxed them, since PET-MAD has no spin. Any binding to them is therefore unsure, in either direction. Water is also started split, as OH and H. A molecule counts as split if its own bonds have changed. After each try the molecule is taken away and the face relaxed again. If that lies over 0.05 eV under the clean face, the molecule has also set off a change of the face, and E_slab is the changed face's energy. A try doesn't count if it gains over 6 eV, if it only swaps an H with the slab, or if the molecule or a piece of it ends over 4.5 Å from the slab.

## The search

PET-MAD returned −521.0818 eV for the clean slab, and the following for the molecules alone.

| Molecule | Energy (eV) | Bonds (Å) |
| --- | --- | --- |
| H₂O | −15.3019 | O–H 0.96, O–H 0.96 |
| CO₂ | −24.7570 | C–O 1.16, C–O 1.16 |
| CO | −16.0395 | O–C 1.13 |
| NH₃ | −20.7768 | N–H 1.01, N–H 1.01, N–H 1.01 |

### H₂O

The contacts are the shortest distance from each of the molecule's elements to the slab, and name the molecule's atom first. The height is its mean above the face's outermost atom.

| Started | Ended | Energy (eV) | E_slab (eV) | Adsorption energy (eV) | Its bonds (Å) | Closest contacts (Å) | Height (Å) | Face's largest move (Å) | Counts |
| --- | --- | --- | --- | --- | --- | --- | --- | --- | --- |
| split | split | −537.4163 | −521.0818 | −1.033 | O–H 0.97 | H–O 0.98, O–Os 1.90 | −1.57 | 1.86 | yes |
| whole | whole | −537.3190 | −521.4377 | −0.579 | O–H 0.96, O–H 0.98 | H–O 1.64, O–Os 2.37 | −0.74 | 0.81 | yes |
| whole | whole | −537.3185 | −521.4378 | −0.579 | O–H 0.96, O–H 0.98 | H–O 1.64, O–Os 2.36 | −0.74 | 0.81 | yes |
| split | whole | −537.3047 | −521.4377 | −0.565 | O–H 0.96, O–H 0.98 | H–O 1.68, O–S 2.54 | −3.38 | 0.82 | yes |
| whole | whole | −537.3040 | −521.4377 | −0.564 | O–H 0.96, O–H 0.98 | H–O 1.68, O–S 2.57 | −3.35 | 0.82 | yes |
| whole | whole | −537.3038 | −521.4375 | −0.564 | O–H 0.96, O–H 0.97 | H–O 1.70, O–S 2.57 | −3.37 | 0.81 | yes |
| split | whole | −536.8146 | −521.0818 | −0.431 | O–H 0.96, O–H 0.97 | H–O 1.94, O–O 2.88 | −2.41 | 0.10 | yes |
| whole | whole | −537.1666 | −521.4376 | −0.427 | O–H 0.96, O–H 0.96 | H–O 2.29, O–O 2.94 | −1.61 | 0.81 | yes |
| whole | whole | −537.1654 | −521.4376 | −0.426 | O–H 0.96, O–H 0.96 | H–O 2.28, O–O 2.93 | −1.59 | 0.81 | yes |
| split | whole | −537.1160 | −521.4377 | −0.376 | O–H 0.96, O–H 0.96 | H–O 2.38, O–O 2.91 | −1.79 | 0.77 | yes, though still falling |
| whole | whole | −537.0891 | −521.4375 | −0.350 | O–H 0.96, O–H 0.97 | H–O 2.00, O–S 2.81 | −1.08 | 0.82 | yes |
| whole | whole | −536.7279 | −521.0818 | −0.344 | O–H 0.96, O–H 0.96 | H–O 2.42, O–S 2.98 | −1.21 | 0.03 | yes |
| whole | whole | −537.0480 | −521.4376 | −0.308 | O–H 0.96, O–H 0.96 | H–O 2.10, O–O 3.03 | 0.00 | 0.84 | yes |
| whole | whole | −537.0451 | −521.4372 | −0.306 | O–H 0.96, O–H 0.96 | H–O 2.12, O–O 3.05 | −0.10 | 0.84 | yes |
| whole | whole | −537.0176 | −521.4376 | −0.278 | O–H 0.96, O–H 0.96 | H–O 2.42, O–O 3.00 | −0.62 | 0.84 | yes |
| whole | whole | −537.0131 | −521.4377 | −0.273 | O–H 0.96, O–H 0.96 | H–O 2.35, O–O 3.03 | −1.32 | 0.85 | yes |
| whole | whole | −536.5946 | −521.0818 | −0.211 | O–H 0.96, O–H 0.96 | H–O 2.59, O–O 3.01 | 0.47 | 0.26 | yes |
| whole | whole | −536.9066 | −521.4370 | −0.168 | O–H 0.96, O–H 0.96 | H–O 2.58, O–O 3.16 | 0.77 | 0.86 | yes |
| split | split | −536.3850 | −521.4378 | 0.355 | O–H 0.98 | H–O 0.99, O–S 1.63 | −2.73 | 0.84 | yes |
| split | split | −535.9689 | −521.0818 | 0.415 | O–H 0.98 | H–Os 1.59, O–S 1.60 | −1.83 | 1.71 | yes |
| split | split | −536.0218 | −521.4377 | 0.718 | O–H 0.99 | H–O 0.98, O–S 1.62 | −2.90 | 0.79 | yes |
| split | split | −535.8980 | −521.4373 | 0.841 | O–H 0.98 | H–S 1.34, O–Os 1.96 | −1.93 | 0.70 | yes |
| split | split | −535.8815 | −521.4366 | 0.857 | O–H 0.97 | H–O 0.98, O–S 1.66 | −2.28 | 0.83 | yes |
| split | split | −535.0964 | −521.4371 | 1.643 | O–H 0.97 | H–Os 1.57, O–Os 1.95 | −1.69 | 0.90 | yes |
| split | split | −533.0788 | −521.0818 | 3.305 | O–H 0.97 | H–S 1.36, O–O 1.84 | −1.05 | 0.33 | yes |
| split | split | −533.0448 | −521.0818 | 3.339 | O–H 0.97 | H–S 1.36, O–O 1.46 | −1.89 | 0.63 | yes |
| split | split | −532.7207 | −521.4378 | 4.019 | O–H 0.97 | H–Os 1.58, O–O 2.60 | −1.81 | 0.81 | yes, though still falling |
| split | split | −532.2193 | −521.0818 | 4.165 | O–H 0.98 | O–O 1.44, H–Os 1.58 | −1.15 | 1.14 | yes |

### CO₂

| Started | Ended | Energy (eV) | E_slab (eV) | Adsorption energy (eV) | Its bonds (Å) | Closest contacts (Å) | Height (Å) | Face's largest move (Å) | Counts |
| --- | --- | --- | --- | --- | --- | --- | --- | --- | --- |
| whole | whole | −546.4167 | −521.0818 | −0.578 | C–O 1.16, C–O 1.16 | O–O 2.97, C–O 3.10 | −2.27 | 0.12 | yes |
| whole | whole | −546.6607 | −521.4374 | −0.466 | C–O 1.16, C–O 1.16 | O–O 2.75, C–O 3.04 | −2.17 | 0.81 | yes |
| whole | whole | −546.6139 | −521.4377 | −0.419 | C–O 1.16, C–O 1.16 | O–O 2.95, C–O 3.16 | −1.14 | 0.83 | yes |
| whole | whole | −546.5588 | −521.4376 | −0.364 | C–O 1.16, C–O 1.16 | C–O 2.87, O–O 3.10 | 0.40 | 0.83 | yes |
| whole | whole | −546.5586 | −521.4376 | −0.364 | C–O 1.16, C–O 1.16 | C–O 2.90, O–O 2.97 | −0.94 | 0.84 | yes |
| whole | whole | −546.5512 | −521.4378 | −0.356 | C–O 1.16, C–O 1.16 | C–O 2.83, O–O 3.03 | 0.32 | 0.83 | yes |
| whole | whole | −546.5495 | −521.4370 | −0.356 | C–O 1.15, C–O 1.16 | C–O 2.80, O–O 2.86 | 0.47 | 0.86 | yes |
| whole | whole | −546.5390 | −521.4374 | −0.345 | C–O 1.16, C–O 1.16 | C–O 2.77, O–O 2.90 | 0.36 | 0.85 | yes |
| whole | whole | −546.5319 | −521.4374 | −0.337 | C–O 1.16, C–O 1.16 | C–O 2.84, O–O 3.04 | −0.67 | 0.83 | yes |
| whole | whole | −546.1574 | −521.0818 | −0.319 | C–O 1.16, C–O 1.16 | O–O 2.90, C–S 3.24 | −0.46 | 0.04 | yes |
| whole | whole | −546.4963 | −521.4378 | −0.301 | C–O 1.16, C–O 1.16 | O–O 2.98, C–O 3.06 | 0.56 | 0.84 | yes |
| whole | whole | −546.4644 | −521.4376 | −0.270 | C–O 1.16, C–O 1.16 | C–O 2.83, O–O 3.03 | 1.26 | 0.84 | yes |
| whole | whole | −546.4553 | −521.4377 | −0.261 | C–O 1.16, C–O 1.16 | O–O 3.10, C–O 3.15 | 1.18 | 0.85 | yes |
| whole | whole | −546.4492 | −521.4374 | −0.255 | C–O 1.16, C–O 1.16 | C–O 2.88, O–O 3.10 | 1.81 | 0.84 | yes |

### CO

| Started | Ended | Energy (eV) | E_slab (eV) | Adsorption energy (eV) | Its bonds (Å) | Closest contacts (Å) | Height (Å) | Face's largest move (Å) | Counts |
| --- | --- | --- | --- | --- | --- | --- | --- | --- | --- |
| whole | whole | −537.4465 | −521.0818 | −0.325 | O–C 1.12 | O–O 3.00, C–O 3.09 | −2.43 | 0.03 | yes |
| whole | whole | −537.4365 | −521.0818 | −0.315 | O–C 1.12 | C–O 2.94, O–O 3.18 | −2.47 | 0.05 | yes |
| whole | whole | −537.6857 | −521.4378 | −0.208 | O–C 1.13 | C–O 3.08, O–O 3.09 | −1.91 | 0.84 | yes, though still falling |
| whole | whole | −537.6786 | −521.4375 | −0.202 | O–C 1.12 | O–O 3.04, C–O 3.17 | −1.26 | 0.85 | yes |
| whole | whole | −537.6610 | −521.4372 | −0.184 | O–C 1.12 | C–O 2.72, O–O 3.11 | 0.22 | 0.85 | yes |
| whole | whole | −537.6480 | −521.4378 | −0.171 | O–C 1.12 | C–O 3.00, O–O 3.71 | 0.58 | 0.84 | yes |
| whole | whole | −537.6459 | −521.4379 | −0.169 | O–C 1.12 | O–O 3.17, C–O 3.19 | −0.49 | 0.84 | yes |
| whole | whole | −537.6418 | −521.4379 | −0.164 | O–C 1.12 | C–O 3.29, O–O 3.39 | −0.41 | 0.84 | yes |
| whole | whole | −537.6323 | −521.4377 | −0.155 | O–C 1.12 | C–O 3.25, O–O 3.27 | 0.32 | 0.83 | yes |
| whole | whole | −537.6281 | −521.4379 | −0.151 | O–C 1.12 | O–O 3.18, C–O 3.39 | −0.22 | 0.84 | yes |
| whole | whole | −537.6254 | −521.4378 | −0.148 | O–C 1.13 | C–O 3.12, O–O 3.28 | 0.23 | 0.83 | yes |
| whole | whole | −537.2570 | −521.0818 | −0.136 | O–C 1.12 | C–O 3.19, O–O 3.41 | 0.39 | 0.03 | yes |
| whole | whole | −537.5806 | −521.4377 | −0.103 | O–C 1.13 | O–O 3.23, C–O 3.27 | 1.10 | 0.84 | yes |
| whole | whole | −537.2226 | −521.0818 | −0.101 | O–C 1.13 | C–O 3.08, O–O 3.21 | 0.68 | 0.04 | yes |

### NH₃

| Started | Ended | Energy (eV) | E_slab (eV) | Adsorption energy (eV) | Its bonds (Å) | Closest contacts (Å) | Height (Å) | Face's largest move (Å) | Counts |
| --- | --- | --- | --- | --- | --- | --- | --- | --- | --- |
| whole | whole | −543.2195 | −521.4374 | −1.005 | N–H 1.01, N–H 1.01, N–H 1.01 | H–O 2.14, N–Os 2.25 | −0.78 | 0.79 | yes |
| whole | whole | −543.1524 | −521.4372 | −0.938 | N–H 1.02, N–H 1.02, N–H 1.04 | H–O 1.52, N–S 1.93 | −3.73 | 0.79 | yes |
| whole | whole | −542.5796 | −521.0818 | −0.721 | N–H 1.01, N–H 1.01, N–H 1.01 | H–O 2.12, N–S 2.61 | −2.31 | 0.09 | yes |
| whole | whole | −542.5711 | −521.0818 | −0.712 | N–H 1.01, N–H 1.01, N–H 1.01 | H–O 2.07, N–S 2.66 | −0.95 | 0.07 | yes |
| whole | whole | −542.5684 | −521.0818 | −0.710 | N–H 1.01, N–H 1.01, N–H 1.01 | H–O 2.13, N–S 2.68 | −0.94 | 0.09 | yes |
| whole | whole | −542.8940 | −521.4379 | −0.679 | N–H 1.01, N–H 1.01, N–H 1.01 | H–O 1.93, N–S 2.30 | −2.37 | 0.84 | yes |
| whole | whole | −542.8662 | −521.4377 | −0.652 | N–H 1.01, N–H 1.01, N–H 1.01 | H–O 2.29, N–S 2.55 | −1.61 | 0.80 | yes |
| whole | whole | −542.8412 | −521.4376 | −0.627 | N–H 1.01, N–H 1.01, N–H 1.01 | H–O 2.09, N–S 2.54 | −1.42 | 0.80 | yes |
| whole | whole | −542.8382 | −521.4376 | −0.624 | N–H 1.01, N–H 1.01, N–H 1.01 | H–O 2.21, N–S 2.65 | −1.73 | 0.80 | yes |
| whole | whole | −542.4280 | −521.0818 | −0.569 | N–H 1.01, N–H 1.01, N–H 1.01 | H–O 2.54, N–S 2.81 | −1.23 | 0.06 | yes |
| whole | whole | −542.5588 | −521.4377 | −0.344 | N–H 1.01, N–H 1.01, N–H 1.01 | H–O 2.57, N–O 3.16 | 0.58 | 0.83 | yes |
| whole | whole | −542.5111 | −521.4378 | −0.297 | N–H 1.01, N–H 1.01, N–H 1.01 | H–O 2.33, N–O 3.32 | 0.98 | 0.84 | yes |
| whole | whole | −542.4998 | −521.4375 | −0.285 | N–H 1.01, N–H 1.01, N–H 1.01 | H–O 2.27, N–O 3.28 | 0.65 | 0.83 | yes |
| whole | whole | −542.1233 | −521.0818 | −0.265 | N–H 1.01, N–H 1.01, N–H 1.01 | H–O 3.14, N–O 3.75 | 1.36 | 0.05 | yes |

For the most strongly bound try, H₂O, split, E = −537.4163 − (−521.0818) − (−15.3019) = −1.033 eV. The whole search took 7 minutes on a machine with 60 CPU cores.

## Result

| Molecule | PET-MAD (eV) | Closest contacts (Å) |
| --- | --- | --- |
| H₂O, split | −1.03 | H–O 0.98, O–Os 1.90 |
| NH₃ | −1.01 | H–O 2.14, N–Os 2.25 |
| H₂O | −0.58 | H–O 1.64, O–Os 2.37 |
| CO₂ | −0.58 | O–O 2.97, C–O 3.10 |
| CO | −0.33 | O–O 3.00, C–O 3.09 |

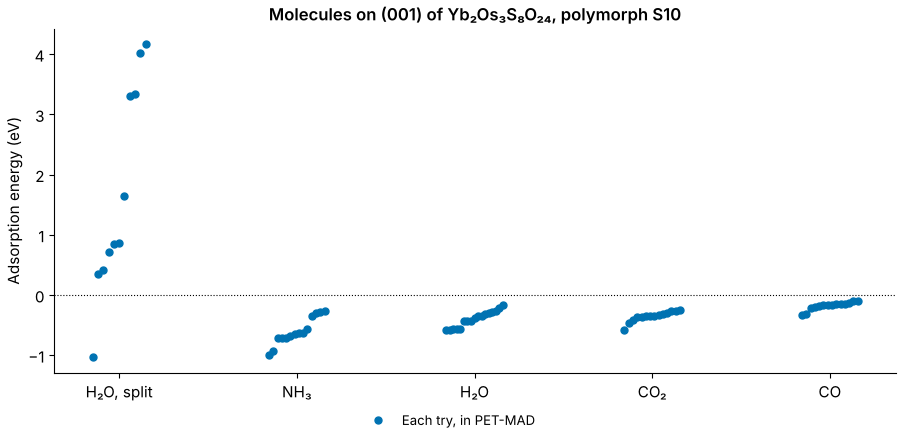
The adsorption energy at the end of each try that counts. Below zero the molecule is bound.

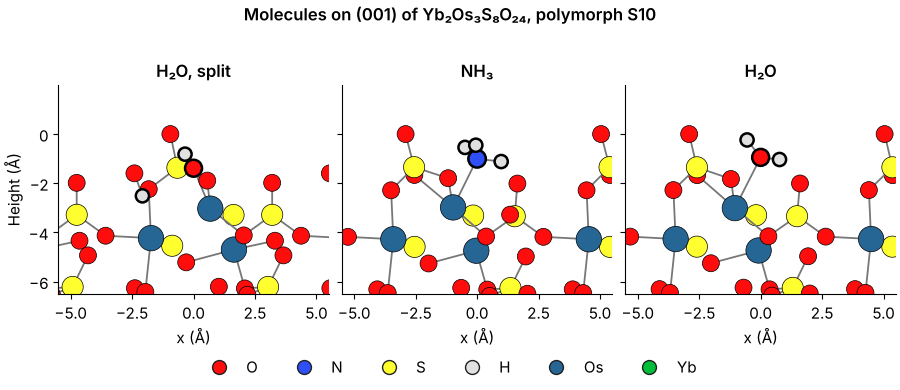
The geometries of the most strongly bound molecules in PET-MAD, seen along y, with a slice of the slab 7.2 Å deep. The molecule's atoms have heavy outlines and are drawn in front, and heights are from the face's outermost atom, which can lie outside the slice.

## Limits

These are static energies at 0 K for one molecule in each cell, with no zero-point energy or entropy. No barrier to splitting was calculated, and a search from random starts can miss the lowest site. Molecules with a spin, such as O₂, were left out, as PET-MAD has none. CO₂ was only started straight, and its lowest try stayed nearly so. Bent and bonded to the face, it might bind far more strongly. Under H₂O, split, an atom of the face moves 1.9 Å. Spin–orbit coupling is left out, though it is strong in Os. No try has a value in DFT, so these have no error bar.

## Warnings and later runs

These are from the report's output for this calculation, and apply here too.

PET-MAD usually overbinds CO₂. On other faces, DFT bound it more weakly in 95% of 257 checks, by a median of 0.15 eV, or 28%.
